# Surface energies, cleavage and equilibrium shape: Sc5Sb2H21, polymorph S11

The nominal charges in Sc5Sb2H21 are Sc +3, Sb +3 and H -1.

## Set-up

The slabs are cut from polymorph S11, as DFT relaxed it. Miller indices refer to the conventional P1 cell with a = 5.952, b = 6.551 and c = 16.880 Å, α = 95.7°, β = 92.4° and γ = 90.0°.

A face's energy γ is what it costs to make a unit of its area, found from a slab with two faces: γ = (E_slab − N e_crystal)/2A, where the slab has N atoms and A is the area of one side. It sets which faces a crystal shows, where it cleaves, and how much small particles or thin films pay for their surface.

The many faces and cuts are ranked first in PET-MAD, an open machine-learned potential trained on r²SCAN, with the D3 dispersion correction added. The faces tried are the lattice's densest planes and those whose planes of atoms lie furthest apart. Each is cut between every two planes of atoms, through a plane whose atoms can be shared between the two sides, and along the path that breaks the weakest bonds, which needn't be flat. Every slab has the crystal's own composition. The lowest cuts are relaxed with their middle held, first in their own symmetry and then after a random shake of 0.1 Å.

## The ranking in PET-MAD

| Face | Spacing of lattice planes (Å) | Widest empty space between planes of atoms (Å) | Faces of its kind, with their opposites |
| --- | --- | --- | --- |
| (001) | 16.78 | 1.52 | 2 |
| (010) | 6.52 | 0.46 | 2 |
| (0 1 −1) | 6.29 | 0.52 | 2 |
| (100) | 5.95 | 0.78 | 2 |
| (011) | 5.88 | 0.64 | 2 |
| (1 0 −1) | 5.68 | 0.69 | 2 |
| (101) | 5.53 | 0.76 | 2 |
| (0 1 −2) | 5.42 | 0.41 | 2 |
| (1 0 −2) | 4.95 | 0.45 | 2 |
| (012) | 4.92 | 0.60 | 2 |
| (0 4 −1) | 1.64 | 0.89 | 2 |

(0 4 −1) gave no usable slab, being too large or rejected as below.

For the cuts that were relaxed the program returned the following, with energies in J/m². Each relaxation has at most 90 steps, and a shake is kept only if it gains over 0.02 J/m² and 4%. A result is rejected if an atom moves over 3 Å, atoms come too close, the slab swells by 2.4 Å or its surface energy falls below −0.03 J/m², which may also drop a real reconstruction. Broken bonds are counted for one surface cell, whose area is given. A bond's cutoff is put in the widest gap among that pair's distances in the crystal, between 1.15 and 1.4 times the shortest, which gives 2.46 Å for Sc–H, 2.25 Å for Sb–H and 4.00 Å for Sb–Sc.

| Face | Atoms | Area (Å²) | Like sides | Broken bonds | Largest move (Å) | As cut | Relaxed | Shaken |
| --- | --- | --- | --- | --- | --- | --- | --- | --- |
| (001) | 56 | 39.0 | no | none | 1.41 | 0.068 | 0.020 | 0.018 |
| (001) | 56 | 39.0 | no | none | 1.20 | 0.051 | 0.027 | 0.027 |
| (001) | 56 | 39.0 | no | none | 1.11 | 0.061 | 0.038 | 0.036 |
| (001) | 112 | 78.0 | no | none | 1.22 | 0.072 | 0.051 | 0.050 |
| (100) | 112 | 110.0 | no | 8 Sc–H, 6 Sb–Sc | 1.71 | 0.501 | 0.445 | 0.438 |
| (100) | 112 | 110.0 | no | 8 Sc–H, 6 Sb–Sc | 1.56 | 0.498 | 0.445 | 0.439 |
| (1 0 −1) | 112 | 115.2 | no | 8 Sc–H, 6 Sb–Sc | 1.46 | 0.487 | 0.445 | 0.443 |
| (101) | 112 | 118.3 | no | 8 Sc–H, 6 Sb–Sc | 1.85 | 0.474 | 0.447 | 0.445 |
| (1 0 −1) | 112 | 115.2 | no | 8 Sc–H, 6 Sb–Sc | 1.51 | 0.486 | 0.447 | 0.442 |
| (101) | 112 | 118.3 | no | 8 Sc–H, 6 Sb–Sc | 2.93 | 0.481 | 0.447 | rejected |
| (1 0 −1) | 112 | 115.2 | no | 8 Sc–H, 8 Sb–Sc | 1.57 | 0.853 | 0.587 | 0.584 |
| (100) | 112 | 110.0 | no | 8 Sc–H, 10 Sb–Sc | 2.38 | 0.819 | 0.617 | 0.607 |
| (101) | 112 | 118.3 | no | 8 Sc–H, 10 Sb–Sc | 1.43 | 0.772 | 0.642 | 0.642 |
| (1 0 −1) | 112 | 115.2 | no | 10 Sb–Sc, 8 Sc–H | 1.39 | 0.792 | 0.669 | rejected |
| (0 1 −1) | 112 | 104.0 | no | 5 Sb–Sc, 11 Sc–H | 2.81 | 0.954 | 0.693 | 0.688 |
| (0 1 −1) | 112 | 104.0 | no | 5 Sb–Sc, 11 Sc–H | 2.26 | 0.958 | 0.699 | 0.694 |
| (0 1 −2) | 112 | 120.8 | no | 11 Sc–H, 5 Sb–Sc | 1.93 | 0.915 | 0.710 | 0.693 |
| (010) | 112 | 100.4 | no | 11 Sc–H, 5 Sb–Sc | 2.65 | 0.988 | 0.719 | 0.710 |
| (0 1 −2) | 112 | 120.8 | no | 5 Sb–Sc, 14 Sc–H | 1.93 | 0.961 | 0.739 | 0.739 |
| (010) | 112 | 100.4 | no | 6 Sb–Sc, 11 Sc–H | 1.52 | 0.991 | 0.742 | 0.721 |
| (101) | 112 | 118.3 | no | 14 Sc–H, 6 Sb–Sc | 1.13 | 0.892 | 0.743 (cut to 15 steps, as more were rejected) | rejected |
| (0 1 −2) | 112 | 120.8 | no | 14 Sc–H, 5 Sb–Sc | 1.95 | 0.968 | 0.743 | 0.740 |
| (011) | 112 | 111.3 | no | 5 Sb–Sc, 11 Sc–H | 1.72 | 0.912 | 0.751 | 0.750 |
| (0 1 −1) | 112 | 104.0 | no | 11 Sc–H, 5 Sb–Sc | 2.00 | 1.044 | 0.763 | 0.735 |
| (012) | 112 | 133.1 | no | 14 Sc–H, 7 Sb–Sc | 1.53 | 1.086 | 0.764 | 0.763 |
| (011) | 112 | 111.3 | no | 11 Sc–H, 5 Sb–Sc | 2.12 | 0.980 | 0.765 | 0.753 |
| (1 0 −2) | 112 | 132.2 | no | 10 Sb–Sc, 8 Sc–H | 1.87 | 1.113 | 0.779 (cut to 40 steps, as more were rejected) | rejected |
| (1 0 −2) | 112 | 132.2 | no | 9 Sb–Sc, 8 Sc–H | 2.93 | 1.112 | 0.795 | 0.793 |
| (012) | 112 | 133.1 | no | 16 Sc–H, 7 Sb–Sc | 1.02 | 1.013 | 0.799 | 0.798 |
| (010) | 112 | 100.4 | no | 5 Sb–Sc, 11 Sc–H | 1.73 | 1.084 | 0.818 | 0.815 |

A face's best cut is its lowest, though a tie within 5% goes to one with like sides, and then to the one with fewest atoms. The whole ranking took 14 minutes on a machine with 16 CPU cores.

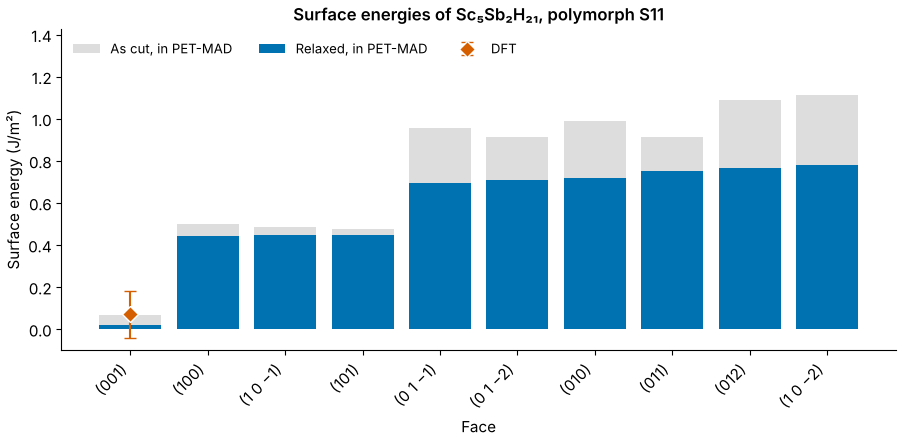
The energy of each face's best cut, before and after relaxing in PET-MAD, and in DFT for the faces that were run there, with their numerical errors where those are larger than the markers.

## The equilibrium shape

By Wulff's construction, the shape of least surface energy for its volume has each face at a distance from the centre in proportion to its γ. A face whose plane lies outside the others' doesn't appear. Where a slab's sides differ, both get their mean energy.

| Face | γ (J/m²) | Share of the area |
| --- | --- | --- |
| (001) | 0.020 | 93% |
| (100) | 0.445 | 4% |
| (1 0 −1) | 0.445 | none |
| (101) | 0.447 | none |
| (0 1 −1) | 0.693 | 2% |
| (0 1 −2) | 0.710 | none |
| (010) | 0.719 | 1% |
| (011) | 0.751 | none |
| (012) | 0.764 | none |
| (1 0 −2) | 0.779 | none |

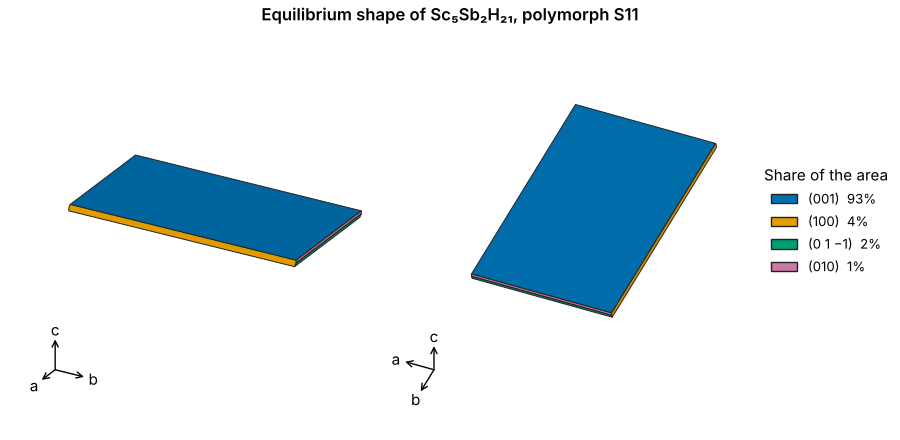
The equilibrium shape by Wulff's construction from PET-MAD's surface energies, seen from two directions. Faces that symmetry makes equal share a colour with their opposites, and the arrows are the cell's edges. It lacks (0 4 −1), which gave no usable slab.

The mean over the area is Σ share × γ = 0.057 J/m², and the faces' spread about it is 242% of that. With the distances in units of γ, the shape has an area of 2.747 and a volume of 0.05203, so its shape factor A/V^(2/3) is 19.71, against (36π)^(1/3) = 4.84 for a sphere. The crystal has 11.69 Å³ an atom, so a particle whose volume is that of a cube of side L has a surface energy per atom of 3.55 meV/Å² × 19.71 × 11.69 Å³/L, which is 16 meV for 5 nm, 4 meV for 20 nm and 1 meV for 100 nm.

## Slabs in DFT

The face (001) is calculated in r²SCAN+rVV10, in VASP with a 600 eV cutoff. As it is calculated here, without spin or U, the crystal is a metal, so its levels are smeared by a Gaussian of 0.1 eV, and the energies used are energy(sigma->0). Each run starts from PET-MAD's slab. After each DFT point, the next geometry is the least of PET-MAD's energy with its slope corrected to DFT's forces, within 0.2 Å.

### The (001) face

The slab has 56 atoms in 1 repeat of the crystal, and as cut is 15.3 Å thick between its outermost atoms, with 14.9 Å of vacuum. Its surface cell is 5.952 by 6.551 Å at 90.0°, with an area of 38.99 Å², and its k-mesh is 6×5×1. The cut breaks no bond of the crystal's first shells. For speed the projectors are applied in real space, here and in the crystal's run. Its two sides differ, so a dipole correction is applied, and the energy is the mean of the two. The 24 atoms nearest the middle are held.

The crystal itself is calculated first, in a cell with the same surface vectors and a 6×5×2 mesh, so that errors of the mesh cancel. VASP printed:

```
  FREE ENERGIE OF THE ION-ELECTRON SYSTEM (eV)
  ---------------------------------------------------
  free  energy   TOTEN  =      -400.96621077 eV

  energy  without entropy=     -400.92942580  energy(sigma->0) =     -400.94781828

 POSITION                                       TOTAL-FORCE (eV/Angst)
 -----------------------------------------------------------------------------------
      1.05170      0.95232     10.80222        -0.020928     -0.009304      0.003124
      3.68775      4.22139     10.11113         0.001532     -0.000099      0.005603
      3.69177      0.92536     10.10349        -0.000652     -0.000382      0.003594
      4.42884     -0.96378     12.36915         0.008531      0.011263      0.015466
      2.64961      4.20844      8.03838        -0.001090     -0.000348      0.001054
      5.20179      2.63429     12.91657         0.037560     -0.013750      0.017700
      5.06301      4.20779      3.69625         0.001186     -0.001236      0.004149
      2.99044      0.93129      4.06963         0.000658     -0.001043     -0.001165
      4.71499     -0.57883     12.94033        -0.001239     -0.010161     -0.009569
      1.47410      0.96364      1.15947        -0.013699     -0.025764      0.000657
      3.74111     -0.70487      7.06589         0.004829     -0.000897      0.011623
      4.67809      0.93562      8.05152        -0.000388     -0.000539      0.002539
      2.16356      3.88504     14.45047        -0.002039      0.010878     -0.012311
     -0.12895      2.48479     13.30030        -0.035096      0.014171     -0.022026
      1.68638      2.56867      9.24212         0.003977      0.000409      0.005179
      3.93337      5.84587      5.14596        -0.003099     -0.002302      0.002778
      2.06959      2.56996      3.01946        -0.001141      0.000738      0.002442
      2.98968      4.20820      4.06785        -0.003716     -0.001164      0.002986
      1.74646      0.62814     13.75166        -0.003464      0.000242     -0.005128
      2.06926      5.84532      3.00941        -0.000396     -0.000040      0.001561
      0.29368      0.87181     10.80259         0.023263      0.009092      0.001008
      1.09188      4.20323     10.80472         0.036410      0.001510      0.001449
     -0.29340      2.57303      9.22532        -0.001666      0.000525      0.002406
     -0.29037     -0.70490      9.22141        -0.001317     -0.001650      0.003576
      2.60162      2.60116     12.36488         0.002121      0.000836      0.000065
      3.73541      2.57186      7.07504         0.004822      0.000132      0.010556
     -0.39953      0.89334     16.02393        -0.000081      0.000348     -0.000340
      0.03317      2.56856      2.52849        -0.001055      0.000077     -0.001297
     -0.35504      4.23497     15.99520         0.001303      0.000619     -0.000799
      2.88875      2.06811     11.92941         0.001064      0.000022      0.002296
      1.47325      4.22494      1.15492        -0.018168     -0.029738      0.002164
      2.65014      0.93487      8.03635         0.001972     -0.000408      0.004260
      1.69036     -0.70300      9.22871         0.002883     -0.000902      0.003652
      1.81962      0.37082     14.44693        -0.000668     -0.000553      0.003423
      4.85426      0.91637     15.76119        -0.002006      0.000129     -0.002334
      4.67769      4.20875      8.05306         0.001523     -0.000610      0.001369
      3.93533      2.57169      5.15030        -0.003230     -0.001528      0.003553
      5.06380      0.93029      3.69885        -0.000470     -0.000709      0.001364
      0.03199      5.84498      2.52512        -0.001138     -0.000254     -0.000774
      2.11701      4.39919     13.91250        -0.002120     -0.011181      0.009510
      4.90353      4.19337     15.72254        -0.003886     -0.000266     -0.001765
      0.33220      4.23629     10.81868        -0.033384     -0.001853      0.000107
      4.02776      5.84408      3.23668        -0.005042      0.007511     -0.009391
      1.06168      4.20709      3.31052         0.008349      0.007337      0.000145
      3.68131     -0.70342      8.93122         0.000353     -0.000439     -0.009861
      3.45309      4.20800      6.12388         0.004872      0.003271     -0.012687
      0.68414      0.93312      8.54804         0.001680     -0.002288      0.001983
      4.02898      2.56857      3.24240        -0.003817      0.005068     -0.006364
      1.06319      0.93133      3.31138         0.005601      0.007059     -0.000559
      3.67849      2.57364      8.94518         0.001110     -0.006696     -0.012809
      3.45776      0.93378      6.12376         0.003429      0.001873     -0.006375
      0.68531      4.20922      8.54863        -0.000367     -0.001870      0.005369
      3.19248      4.18879      0.75783         0.014026      0.025168     -0.025808
      0.83557      5.84817      5.94651        -0.004400     -0.021594      0.013299
      3.19441      0.93546      0.76369         0.003790      0.024378     -0.024649
      0.83608      2.56690      5.94714        -0.007081      0.016913      0.014000
 -----------------------------------------------------------------------------------
    total drift:                               -0.016682     -0.005434     -0.020694
```

Its 56 atoms have −400.9478 eV, or −7.15978 eV each, and its largest force is 0.044 eV/Å. Those leftover forces are taken off the slab's, and the work that they do is added back to its energy, so that only the face moves the atoms.

The slab's point 1:

```
       N       E                     dE             d eps       ncg     rms          rms(c)
DAV:   1    -0.400878230708E+03   -0.40088E+03   -0.49632E+00  9765   0.156E+01    0.264E+00
DAV:   2    -0.400675414068E+03    0.20282E+00   -0.11682E+00 11490   0.138E+01    0.159E+00
DAV:   3    -0.400620013377E+03    0.55401E-01   -0.24941E-01 11505   0.715E+00    0.102E+00
DAV:   4    -0.400588299236E+03    0.31714E-01   -0.10785E-01 11490   0.930E+00    0.474E-01
DAV:   5    -0.400588403912E+03   -0.10468E-03   -0.44959E-02 11325   0.181E+00    0.358E-01
DAV:   6    -0.400585503967E+03    0.28999E-02   -0.55512E-03 11430   0.168E+00    0.201E-01
DAV:   7    -0.400583048253E+03    0.24557E-02   -0.48134E-03 11100   0.568E-01    0.943E-02
DAV:   8    -0.400582678155E+03    0.37010E-03   -0.18985E-03 10920   0.791E-01    0.803E-02
DAV:   9    -0.400582924675E+03   -0.24652E-03   -0.11819E-03 10380   0.213E-01    0.499E-02
DAV:  10    -0.400583227632E+03   -0.30296E-03   -0.51970E-04  8220   0.135E-01    0.398E-02
DAV:  11    -0.400584390621E+03   -0.11630E-02   -0.12942E-03  9855   0.216E-01    0.303E-02
DAV:  12    -0.400584760979E+03   -0.37036E-03   -0.38614E-04  8295   0.141E-01    0.238E-02
DAV:  13    -0.400585244170E+03   -0.48319E-03   -0.21515E-04  8550   0.112E-01    0.136E-02
DAV:  14    -0.400585600194E+03   -0.35602E-03   -0.13622E-04  7485   0.103E-01    0.114E-02
DAV:  15    -0.400585775822E+03   -0.17563E-03   -0.41805E-05  7515   0.491E-02    0.899E-03
DAV:  16    -0.400586039696E+03   -0.26387E-03   -0.95137E-05  7200   0.751E-02    0.510E-03
DAV:  17    -0.400586056837E+03   -0.17141E-04   -0.38653E-05  7470   0.537E-02    0.467E-03
DAV:  18    -0.400586102087E+03   -0.45250E-04   -0.55646E-06  6120   0.359E-02    0.336E-03
DAV:  19    -0.400586144075E+03   -0.41988E-04   -0.15629E-05  6675   0.310E-02    0.213E-03
DAV:  20    -0.400586169781E+03   -0.25707E-04   -0.46988E-06  5835   0.357E-02    0.175E-03
DAV:  21    -0.400586191964E+03   -0.22182E-04   -0.51076E-06  5670   0.285E-02    0.140E-03
DAV:  22    -0.400586217912E+03   -0.25948E-04   -0.15229E-05  6555   0.334E-02    0.141E-03
DAV:  23    -0.400586222244E+03   -0.43318E-05   -0.28762E-06  5550   0.261E-02
   1 F= -.40058622E+03 E0= -.40057381E+03  d E =-.248214E-01

  FREE ENERGIE OF THE ION-ELECTRON SYSTEM (eV)
  ---------------------------------------------------
  free  energy   TOTEN  =      -400.58622224 eV

  energy  without entropy=     -400.56140089  energy(sigma->0) =     -400.57381157

 dipolmoment           0.000000      0.000000     -0.218370 electrons x Angstroem

 POSITION                                       TOTAL-FORCE (eV/Angst)
 -----------------------------------------------------------------------------------
      1.40872      4.34204      7.81938        -0.104849      0.027533      0.035436
      1.43075      0.85884      7.80896        -0.128244     -0.071416      0.049657
      0.01037      5.85207      9.23184        -0.006420     -0.010843      0.011811
      0.00871      2.57035      9.21323        -0.045767     -0.001075     -0.042330
      2.03618      5.84801      9.80486         0.019039      0.000318     -0.080585
      2.05593      2.57188      9.54207        -0.003863      0.010120      0.064051
      5.03631      4.19076     10.37854        -0.029705      0.035367     -0.013686
      5.03672      0.95227     10.39470        -0.028824     -0.029344     -0.028975
      2.96910      4.18650     10.74654         0.009056      0.008002     -0.017422
      2.97068      0.95763     10.74997         0.002527     -0.012909     -0.026284
      3.91341      5.84643     11.85202         0.032244     -0.003798     -0.024239
      3.92924      2.57211     11.80255         0.018577      0.002976     -0.018812
      3.73907      5.84646     13.75806         0.005811     -0.000605     -0.006429
      3.73541      2.57186     13.76721         0.020392      0.000411     -0.037504
      2.65014      0.93487     14.72852         0.010201     -0.002104     -0.001807
      2.64961      4.20844     14.73055         0.007267      0.000854     -0.003477
      4.67809      0.93562     14.74369        -0.010904      0.001953     -0.003117
      4.67769      4.20875     14.74523        -0.009287     -0.003116     -0.003330
      5.65947      5.84643     15.91358        -0.009248     -0.003203      0.018441
      5.65848      2.57303     15.91749        -0.010169      0.001183      0.017959
      1.68833      5.84833     15.92088         0.014094     -0.001998      0.020016
      1.68638      2.56867     15.93429         0.017501      0.001529      0.026234
      3.69177      0.92536     16.79566        -0.019265      0.061280      0.058157
      3.68775      4.22139     16.80330        -0.006688     -0.050470      0.044251
      1.05170      0.95232     17.49439        -0.022918     -0.027691     -0.011950
      0.29368      0.87181     17.49475         0.020449      0.004422     -0.024913
      1.09188      4.20323     17.49689         0.042058      0.009909     -0.008179
      0.33220      4.23629     17.51085        -0.031565      0.001710     -0.021794
      2.67014      2.11995     18.71093        -0.005831      0.009349      0.014581
      2.39478      2.59114     19.21870         0.006219     -0.013277     -0.012677
      4.30107      5.41441     18.83789         0.008692      0.045962      0.051316
      5.00819      2.63847     19.28408         0.054366     -0.019671      0.037409
      4.46852      6.00252     19.26733         0.000308     -0.050913     -0.016930
      5.65406      2.47028     19.61606        -0.046092      0.016816     -0.013616
      2.60702      0.35345     21.10112         0.008995      0.017125     -0.012942
      2.77135      3.98241     21.44573        -0.018588     -0.020745      0.013713
      1.97774      0.18328     21.45571        -0.012447     -0.013087      0.010639
      2.33658      3.41831     21.65906         0.028247      0.012185      0.002321
      5.60372      4.84945     23.24998         0.008354     -0.010742     -0.011599
      5.64514      1.51246     23.45814         0.015368     -0.012990     -0.027242
      0.13214      4.43682     22.86149        -0.018299      0.016976      0.009071
      0.08078      1.08536     22.98933        -0.025157      0.024626      0.029627
      4.00436      5.84675      9.96075         0.038966      0.010890      0.108419
      4.00268      2.57160      9.88419        -0.024116     -0.001323      0.082997
      1.03414      4.20924     10.00863         0.037951     -0.006352      0.052262
      1.03624      0.93529     10.00961         0.037312      0.021696      0.049912
      3.45776      0.93379     12.81593        -0.047139      0.124001     -0.000752
      3.45309      4.20800     12.81605        -0.050413     -0.110895     -0.002411
      0.68414      0.93312     15.24021         0.001844     -0.004185     -0.066971
      0.68531      4.20922     15.24080         0.000386     -0.002091     -0.070553
      3.67928      5.84791     15.62339         0.004725      0.008377     -0.013643
      3.67849      2.57364     15.63735         0.020577     -0.013350     -0.105174
      3.11341      4.40759      7.40395         0.120008     -0.264479      0.002347
      3.13674      0.74774      7.41811         0.122829      0.274759     -0.045001
      0.83557      5.84817     12.63868        -0.035587     -0.016988     -0.000773
      0.83608      2.56690     12.63931         0.017020      0.029329     -0.035512
 -----------------------------------------------------------------------------------
    total drift:                                0.001294      0.001543      0.033238
```

The slab's point 2, which is its lowest:

```
       N       E                     dE             d eps       ncg     rms          rms(c)
DAV:   1    -0.399393389718E+03   -0.39939E+03   -0.18903E+02  9390   0.957E+01    0.268E+00
DAV:   2    -0.400619472492E+03   -0.12261E+01   -0.11080E+01 11085   0.190E+01    0.174E+00
DAV:   3    -0.400662653603E+03   -0.43181E-01   -0.39474E-01 11145   0.389E+00    0.148E+00
DAV:   4    -0.400619771253E+03    0.42882E-01   -0.76166E-02 10155   0.193E+00    0.412E-01
DAV:   5    -0.400619097343E+03    0.67391E-03   -0.24134E-02 11355   0.120E+00    0.182E-01
DAV:   6    -0.400619271770E+03   -0.17443E-03   -0.22586E-03 11325   0.472E-01    0.161E-01
DAV:   7    -0.400619127468E+03    0.14430E-03   -0.11626E-03 10125   0.520E-01    0.851E-02
DAV:   8    -0.400619385335E+03   -0.25787E-03   -0.62227E-04 10065   0.154E-01    0.287E-02
DAV:   9    -0.400619465808E+03   -0.80473E-04   -0.10410E-04  7125   0.118E-01    0.161E-02
DAV:  10    -0.400619531354E+03   -0.65546E-04   -0.40724E-05  6825   0.921E-02    0.918E-03
DAV:  11    -0.400619584449E+03   -0.53095E-04   -0.28483E-05  6285   0.482E-02    0.492E-03
DAV:  12    -0.400619607291E+03   -0.22842E-04   -0.14673E-05  5460   0.545E-02    0.313E-03
DAV:  13    -0.400619619071E+03   -0.11780E-04   -0.49071E-06  4605   0.331E-02
   1 F= -.40061962E+03 E0= -.40060444E+03  d E =-.303585E-01

  FREE ENERGIE OF THE ION-ELECTRON SYSTEM (eV)
  ---------------------------------------------------
  free  energy   TOTEN  =      -400.61961907 eV

  energy  without entropy=     -400.58926055  energy(sigma->0) =     -400.60443981

 dipolmoment           0.000000      0.000000     -0.230231 electrons x Angstroem

 POSITION                                       TOTAL-FORCE (eV/Angst)
 -----------------------------------------------------------------------------------
      1.43427      4.35649      7.84445         0.003529     -0.035414      0.007488
      1.45138      0.83414      7.83568         0.014894     -0.016184      0.005019
      0.02863      5.84685      9.24447         0.005228     -0.001679      0.009577
      0.02108      2.57036      9.20692         0.005671      0.000454      0.018848
      2.06462      5.84688      9.75003        -0.010358      0.000115      0.043820
      2.07634      2.57220      9.61017        -0.022816     -0.001104      0.022539
      5.05300      4.19800     10.38766         0.020206     -0.006553      0.008949
      5.05525      0.94390     10.39325         0.017227      0.001750      0.003305
      2.98966      4.19772     10.75846        -0.006669     -0.004538      0.019059
      2.98931      0.94453     10.75887         0.000975      0.001163      0.013431
      3.94437      5.84638     11.86496        -0.008227     -0.001562      0.010380
      3.94184      2.57200     11.82151        -0.004384     -0.002218      0.027233
      3.73907      5.84646     13.75806        -0.000139     -0.000580      0.016301
      3.73541      2.57186     13.76721         0.013665     -0.000154     -0.015857
      2.65014      0.93487     14.72852         0.006805     -0.000675      0.004666
      2.64961      4.20844     14.73055         0.003346     -0.000842      0.002837
      4.67809      0.93562     14.74369        -0.007047      0.001209      0.004006
      4.67769      4.20875     14.74523        -0.004917     -0.002608      0.003655
      5.65947      5.84643     15.91358        -0.007054     -0.003056      0.016395
      5.65848      2.57303     15.91749        -0.008096      0.000721      0.017576
      1.68833      5.84833     15.92088         0.011876     -0.002150      0.017921
      1.68638      2.56867     15.93429         0.015829      0.001518      0.027009
      3.69177      0.92536     16.79566        -0.017246      0.049996      0.072422
      3.68775      4.22139     16.80330        -0.005389     -0.040538      0.055407
      1.05170      0.95232     17.49439        -0.019756     -0.024625     -0.011953
      0.29368      0.87181     17.49475         0.018235      0.005308     -0.021227
      1.09188      4.20323     17.49689         0.041920      0.007562     -0.008923
      0.33220      4.23629     17.51085        -0.034632      0.001097     -0.018926
      2.69084      2.12058     18.72925        -0.000937      0.003998      0.007411
      2.40816      2.60384     19.22112         0.002765     -0.006520     -0.001797
      4.32638      5.41621     18.92298         0.001745      0.012743      0.012862
      5.04452      2.63108     19.35029         0.020596     -0.010286      0.016911
      4.55578      5.97084     19.36540         0.004686     -0.016046      0.006813
      5.68628      2.44618     19.67866        -0.012269      0.006897      0.003241
      2.44271      0.39538     21.00561        -0.003578      0.007115     -0.003964
      2.79950      3.97173     21.51978         0.002922      0.003346      0.001706
      1.99931      0.11063     21.52903        -0.000484     -0.006301     -0.000382
      2.40055      3.38489     21.73877         0.004587     -0.010466      0.010713
      5.56112      4.87011     23.25349        -0.005017      0.004855      0.000867
      5.57251      1.56985     23.39840        -0.008526      0.013142      0.002288
      0.08082      4.47324     22.83996        -0.000435      0.000530     -0.004328
      0.11720      1.12568     23.07185        -0.000326     -0.001877      0.000063
      4.03051      5.84606      9.97759        -0.036161      0.005434     -0.070427
      4.02584      2.57003      9.91595        -0.041573      0.010024     -0.079024
      1.05603      4.21056     10.02207         0.017100     -0.009763     -0.037111
      1.05842      0.93134     10.01945         0.012564      0.025824     -0.038406
      3.45776      0.93379     12.81593        -0.031112      0.094418      0.050391
      3.45309      4.20800     12.81605        -0.029916     -0.083904      0.041772
      0.68414      0.93312     15.24021         0.004346     -0.009710     -0.057161
      0.68531      4.20922     15.24080         0.002106      0.003338     -0.058834
      3.67928      5.84791     15.62339         0.003764      0.005406     -0.030196
      3.67849      2.57364     15.63735         0.018444     -0.011094     -0.102638
      3.15396      4.34280      7.44480         0.029867     -0.004109     -0.019666
      3.17369      0.79399      7.44165         0.005562      0.036696     -0.016723
      0.83557      5.84817     12.63868        -0.001158     -0.013004      0.015492
      0.83608      2.56690     12.63931         0.017763      0.022898     -0.000831
 -----------------------------------------------------------------------------------
    total drift:                               -0.016037      0.009586     -0.018392
```

The whole job in r²SCAN+rVV10, with the crystal's run, took 41 minutes on a machine with 60 CPU cores. For each point the relaxation's driver returned the following. Its force is the largest on a free atom, after the crystal's are taken off.

| Point | Energy (eV) | Work added back (eV) | Largest force (eV/Å) | Surface energy (J/m²) | Expected further fall (J/m²) | Electronic cycles |
| --- | --- | --- | --- | --- | --- | --- |
| 1 | −400.5738 | −0.0043 | 0.303 | 0.0760 | 0.0070 | 23 |
| 2 | −400.6044 | −0.0052 | 0.082 | 0.0695 | 0.0009 | 13 |

At the lowest point, γ = (E_slab + W − N e_crystal)/2A = (−400.6044 + (−0.0052) − 56 × (−7.15978))/(2 × 38.99) = 0.00434 eV/Å², or 0.069 J/m². PET-MAD gave 0.020. The largest force on a held atom is 0.11 eV/Å. The relaxation ends here, since a further step is expected to gain under 0.004 J/m².

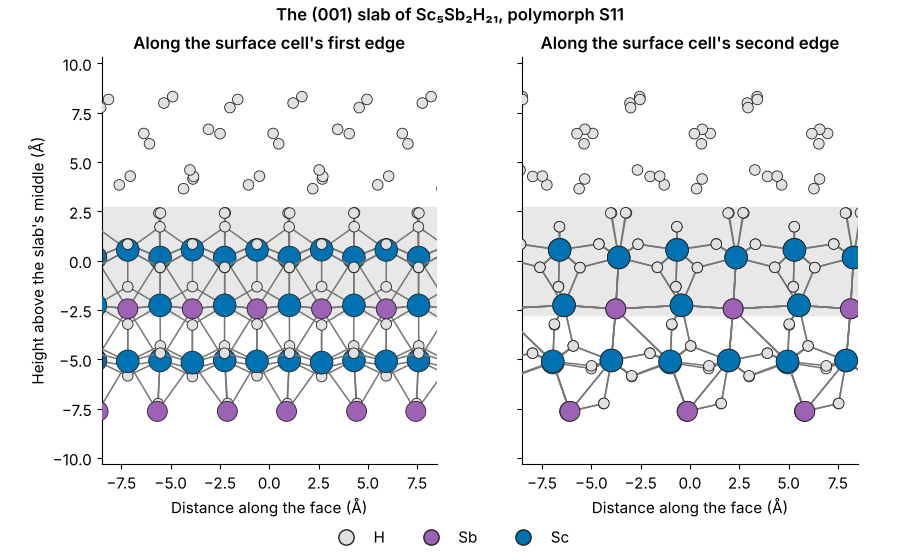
The (001) slab at its lowest point in DFT, seen edge on from two directions, with vacuum above and below. The grey band spans the atoms that were held where the crystal has them.

To test the thickness, the same cut is relaxed in PET-MAD with more repeats and a deeper skin of free atoms, in the cut's own symmetry. It returned:

| Atoms | Thickness (Å) | Energy (eV) | Crystal's energy per atom (eV) | γ (J/m²) |
| --- | --- | --- | --- | --- |
| 56 | 15.27 | −243.4613 | −4.349067 | 0.0178 |
| 112 | 32.05 | −487.0340 | −4.349067 | 0.0126 |
| 168 | 48.83 | −730.6545 | −4.349067 | −0.0023 |

The last repeat changes γ about as much as the one before, or more, so this test hasn't settled. The freed atoms may be relaxing as they would in the crystal, and not because of the face.

In the search for molecules' sites, one side of this face fell by 0.543 eV in 78.0 Å² of PET-MAD's slab, or 0.112 J/m². That is added to its error bar.

To test the mesh, the first point is run again on 8×7×1, with the crystal on 8×7×3. The crystal's energy and then the slab's:

```
  FREE ENERGIE OF THE ION-ELECTRON SYSTEM (eV)
  ---------------------------------------------------
  free  energy   TOTEN  =      -400.99311451 eV

  energy  without entropy=     -400.96538646  energy(sigma->0) =     -400.97925048

  FREE ENERGIE OF THE ION-ELECTRON SYSTEM (eV)
  ---------------------------------------------------
  free  energy   TOTEN  =      -400.60041030 eV

  energy  without entropy=     -400.58178276  energy(sigma->0) =     -400.59109653
```

With −0.0018 eV of work added back, they give 0.0794 J/m² against 0.0760, a change of +0.0034.

Once relaxed it has H outermost on top and Sb and H below. The atom that moved most is H 40, by 1.35 Å. The atoms are numbered in the order of VASP's output. In the table x and y lie in the face and z is the height above the slab's middle, all in Å. The move is from the atom's place in the crystal, and a positive outward move is away from the middle. Neighbours are counted out to the bonds' cutoffs.

| Atom | x | y | z | Move | Outward | Neighbours in the crystal, as cut and relaxed |
| --- | --- | --- | --- | --- | --- | --- |
| H 1 | 1.434 | 4.356 | −7.239 | 0.137 | +0.003 | 2, 2, 2 |
| H 2 | 1.451 | 0.834 | −7.247 | 0.132 | +0.016 | 2, 2, 2 |
| H 3 | 0.029 | 5.847 | −5.839 | 0.027 | −0.027 | 3, 3, 3 |
| H 4 | 0.021 | 2.570 | −5.876 | 0.018 | +0.014 | 3, 3, 3 |
| H 5 | 2.065 | 5.847 | −5.333 | 0.049 | −0.048 | 3, 3, 3 |
| H 6 | 2.076 | 2.572 | −5.473 | 0.102 | +0.101 | 3, 3, 3 |
| H 7 | 5.053 | 4.198 | −4.695 | 0.014 | +0.001 | 3, 3, 3 |
| H 8 | 5.055 | 0.944 | −4.690 | 0.016 | −0.002 | 3, 3, 3 |
| H 9 | 2.990 | 4.198 | −4.325 | 0.011 | +0.002 | 4, 4, 4 |
| H 10 | 2.989 | 0.945 | −4.324 | 0.014 | +0.003 | 4, 4, 4 |
| H 11 | 3.944 | 5.846 | −3.218 | 0.029 | −0.027 | 3, 3, 3 |
| H 12 | 3.942 | 2.572 | −3.262 | 0.022 | +0.021 | 3, 3, 3 |
| H 13 | 3.739 | 5.846 | −1.325 | held |  | 3, 3, 3 |
| H 14 | 3.735 | 2.572 | −1.316 | held |  | 3, 3, 3 |
| H 15 | 2.650 | 0.935 | −0.355 | held |  | 4, 4, 4 |
| H 16 | 2.650 | 4.208 | −0.352 | held |  | 4, 4, 4 |
| H 17 | 4.678 | 0.936 | −0.339 | held |  | 4, 4, 4 |
| H 18 | 4.678 | 4.209 | −0.338 | held |  | 4, 4, 4 |
| H 19 | 5.659 | 5.846 | 0.831 | held |  | 3, 3, 3 |
| H 20 | 5.658 | 2.573 | 0.834 | held |  | 3, 3, 3 |
| H 21 | 1.688 | 5.848 | 0.838 | held |  | 3, 3, 3 |
| H 22 | 1.686 | 2.569 | 0.851 | held |  | 3, 3, 3 |
| H 23 | 3.692 | 0.925 | 1.713 | held |  | 2, 2, 2 |
| H 24 | 3.688 | 4.221 | 1.720 | held |  | 2, 2, 2 |
| H 25 | 1.052 | 0.952 | 2.411 | held |  | 1, 1, 1 |
| H 26 | 0.294 | 0.872 | 2.412 | held |  | 1, 1, 1 |
| H 27 | 1.092 | 4.203 | 2.414 | held |  | 1, 1, 1 |
| H 28 | 0.332 | 4.236 | 2.428 | held |  | 1, 1, 1 |
| H 29 | 2.691 | 2.121 | 3.646 | 0.231 | +0.108 | 0, 0, 0 |
| H 30 | 2.408 | 2.604 | 4.138 | 0.254 | +0.164 | 0, 0, 0 |
| H 31 | 4.326 | 5.416 | 3.840 | 0.242 | −0.138 | 0, 0, 0 |
| H 32 | 5.045 | 2.631 | 4.267 | 0.303 | −0.258 | 0, 0, 0 |
| H 33 | 4.556 | 5.971 | 4.282 | 0.310 | −0.267 | 0, 0, 0 |
| H 34 | 5.686 | 2.446 | 4.596 | 0.344 | −0.314 | 0, 0, 0 |
| H 35 | 2.443 | 0.395 | 5.923 | 0.924 | +0.562 | 0, 0, 0 |
| H 36 | 2.800 | 3.972 | 6.437 | 1.219 | +0.915 | 0, 0, 0 |
| H 37 | 1.999 | 0.111 | 6.446 | 0.502 | +0.390 | 0, 0, 0 |
| H 38 | 2.401 | 3.385 | 6.656 | 0.813 | +0.596 | 0, 0, 0 |
| H 39 | 5.561 | 4.870 | 8.170 | 1.263 | +0.839 | 0, 0, 0 |
| H 40 | 5.573 | 1.570 | 8.315 | 1.355 | +0.945 | 0, 0, 0 |
| H 41 | 6.033 | 4.473 | 7.757 | 0.520 | +0.153 | 0, 0, 0 |
| H 42 | 6.069 | 1.126 | 7.989 | 0.669 | +0.356 | 0, 0, 0 |
| Sc 43 | 4.031 | 5.846 | −5.105 | 0.049 | −0.049 | 10, 10, 10 |
| Sc 44 | 4.026 | 2.570 | −5.167 | 0.019 | +0.019 | 10, 10, 10 |
| Sc 45 | 1.056 | 4.211 | −5.061 | 0.020 | −0.019 | 10, 10, 10 |
| Sc 46 | 1.058 | 0.931 | −5.064 | 0.017 | −0.016 | 10, 10, 10 |
| Sc 47 | 3.458 | 0.934 | −2.267 | held |  | 11, 11, 11 |
| Sc 48 | 3.453 | 4.208 | −2.267 | held |  | 11, 11, 11 |
| Sc 49 | 0.684 | 0.933 | 0.157 | held |  | 10, 10, 10 |
| Sc 50 | 0.685 | 4.209 | 0.158 | held |  | 10, 10, 10 |
| Sc 51 | 3.679 | 5.848 | 0.540 | held |  | 9, 9, 9 |
| Sc 52 | 3.678 | 2.574 | 0.554 | held |  | 9, 9, 9 |
| Sb 53 | 3.154 | 4.343 | −7.638 | 0.159 | +0.005 | 4, 4, 4 |
| Sb 54 | 3.174 | 0.794 | −7.641 | 0.144 | +0.014 | 4, 4, 4 |
| Sb 55 | 0.836 | 5.848 | −2.444 | held |  | 9, 9, 9 |
| Sb 56 | 0.836 | 2.567 | −2.444 | held |  | 9, 9, 9 |

These are the cut slab's bonds that have an atom within 2 Å of the outermost ones, with the same pairs of atoms after relaxing.

| Bond | Count | Mean and range as cut (Å) | Relaxed (Å) |
| --- | --- | --- | --- |
| Sc–H | 8 | 2.112 (2.08 to 2.19) | 2.120 (2.07 to 2.22) |
| Sb–H | 2 | 1.765 (1.76 to 1.77) | 1.766 (1.77) |
| Sb–Sc | 6 | 3.165 (3.08 to 3.33) | 3.189 (3.07 to 3.34) |

The surface stress f is the face's pull on the crystal along it. VASP printed these stresses for the slab's lowest point and then for the crystal, where a negative one is tension. x and y are those of the coordinates above, in which the surface cell's edges are (5.952, 0.000) and (−0.002, 6.551) Å.

```
  Direction    XX          YY          ZZ          XY          YZ          ZX
  in kB      -3.90737    -3.64246    -2.85098     0.09487     0.07285    -0.15756

  Direction    XX          YY          ZZ          XY          YZ          ZX
  in kB      -6.17624    -6.90275    -6.62850     0.24248    -0.01485    -0.21633
```

With the slab's cell of 1176.3 Å³, and the 654.4 Å³ that its atoms fill in the crystal, f = −0.01 (σ_slab V_slab − σ_crystal V_crystal)/2A in N/m. So f_xx = −0.01 × (−3.907 × 1176.3 − (−6.176) × 654.4)/(2 × 38.99) = 0.07 N/m, and likewise f_yy = −0.03 and f_xy = 0.01. Its principal values are −0.03 and 0.07 N/m. A positive value means that the face would shrink, and each is the mean of the slab's two sides.

At point 1, one step from the lowest, the slab's stress was:

```
  Direction    XX          YY          ZZ          XY          YZ          ZX
  in kB      -3.50304    -2.78223    -4.10153     0.11477     0.12999    -0.20998
```

That step changes a principal value by at most 0.13 N/m.

At the starting geometry the slab's stress and the crystal's on the finer mesh were:

```
  Direction    XX          YY          ZZ          XY          YZ          ZX
  in kB      -3.89979    -0.22971    -5.37723     0.11301     0.12975    -0.38789

  Direction    XX          YY          ZZ          XY          YZ          ZX
  in kB      -7.26998    -1.94157    -9.47862     0.23624    -0.01492    -0.48007
```

There f_xx, f_yy and f_xy are 0.01, −0.16 and 0.00 N/m on the usual mesh, and −0.02, −0.13 and 0.00 on the finer. The largest change of a principal value is 0.03 N/m.

The error bar of this face's principal stresses, in N/m, is 0.129 for the last step and 0.032 for the mesh, which combine as √(0.129² + 0.032²) = 0.133. It leaves out the thickness and the held atoms.

## What the slabs give

| Face | DFT (J/m²) | PET-MAD (J/m²) | Ratio | 2γ in DFT (meV/Å²) |
| --- | --- | --- | --- | --- |
| (001) | 0.069 | 0.020 | 3.42 | 8.7 |

The errors of (001) in J/m² are 0.001 for further relaxation, 0.020 for the thickness, 0.112 for a rearrangement that molecules set off and 0.003 for the mesh, which combine as √(0.001² + 0.020² + 0.112² + 0.003²) = 0.114. The error bars cover further relaxation, the thickness, a rearrangement that molecules set off and the mesh. They don't cover the functional's own error.

The least work that parts the crystal along (001) is that of making two faces, 2γ = 0.139 J/m². A real crack takes more. Since that cut breaks no bond of the first shells, it is also the energy of peeling thick flakes apart there.

## Result

The one face calculated in r²SCAN+rVV10, (001), has 0.07 ± 0.11 J/m², with H outermost on top and Sb and H below. Its cut breaks no bond of the crystal's first shells. Making two such faces takes 2γ = 0.14 J/m², or 9 meV/Å². PET-MAD gives 0.02 for it. The error bars cover further relaxation, the thickness, a rearrangement that molecules set off and the mesh. They don't cover the functional's own error. In PET-MAD the 10 faces run from 0.02 to 0.78 J/m².

By PET-MAD's energies the equilibrium crystal has the most area on (001) (93% of its area), (100) (4%) and (0 1 −1) (2%), with a mean of 0.06 J/m².

## Limits

The faces are clean, in vacuum and at 0 K, and have the crystal's own composition. A rearrangement that one shake missed, a reconstruction in a larger cell, another termination or adsorbed molecules could lower them. The two sides of (001) differ, so its energy is their mean. The shape lacks (0 4 −1), which gave no usable slab and might take a share of it. In PET-MAD an atom moves over 2 Å on (0 1 −1) and (010), which may be a reaction. DFT didn't check that, and the ranking depends on it. PET-MAD's γ is far from DFT's, so its ranking, its choice of cuts and the shape are unreliable, and no error bar covers that. PET-MAD's test of the thickness didn't settle on (001), so that part of its error bar is unsure.

## Warnings and later runs


